# The orderings of Ba3Ta4Ga13 on framework F2

Ba3Ta4Ga13 is treated as an alloy, with no charges. This lists ways in which its elements can be arranged on one framework, each relaxed, atoms and cell together. These energies come from a learned interatomic potential, not from DFT, and are for static structures at zero pressure.

Framework F2 was taken from state S10. In its cell of 40 atoms, Ga and Ta share sites, which gives 18156204 arrangements. With the shared sites taken as alike it has space group Pm, and 2 symmetry operations map the cell on itself. 884 distinct ones were relaxed. A lattice cluster expansion proposed most of them, by importance sampling, but every energy is the potential's own. In 440 the atoms left the framework as they relaxed.

The mean cell, in Å and degrees: a 4.351, b 8.381, c 24.198, α 90.5, β 90.0, γ 89.9
Its other atoms, in fractional coordinates:
Ba 0.000 0.301 0.858
Ba 0.001 0.304 0.674
Ba 0.002 0.785 0.397
Ba 0.500 0.792 0.670
Ba 0.998 0.808 0.956
Ba 0.001 0.284 0.481
The shared sites:
1 0.500 0.338 0.069
2 0.500 0.277 0.271
3 0.001 0.952 0.568
4 0.499 0.479 0.957
5 0.499 0.144 0.955
6 0.000 0.133 0.325
7 0.500 0.438 0.386
8 0.501 0.114 0.390
9 0.999 0.298 0.998
10 0.000 0.652 0.784
11 0.000 0.360 0.207
12 0.999 0.442 0.322
13 0.000 0.645 0.559
14 0.500 0.474 0.765
15 0.496 0.988 0.051
16 0.996 0.695 0.228
17 0.501 0.938 0.498
18 0.001 0.149 0.100
19 0.500 0.656 0.852
20 0.995 0.828 0.109
21 0.007 0.027 0.220
22 0.500 0.456 0.581
23 0.501 0.126 0.759
24 0.499 0.668 0.053
25 0.498 0.624 0.289
26 0.501 0.623 0.489
27 0.499 0.961 0.854
28 0.495 0.825 0.176
29 0.510 0.939 0.287
30 0.501 0.129 0.585
31 0.999 0.942 0.786
32 0.999 0.508 0.099
33 0.503 0.140 0.165
34 0.499 0.499 0.170

Each line gives the elements on the shared sites in that order, the space group before relaxing if it isn't P1, the number of arrangements that symmetry makes the same as this one, the relaxed volume in Å³/atom, and the energy in meV per atom above the lowest state of Ba3Ta4Ga13 that the search found. These are the 100 lowest of the 884, in no order.

Ga Ga Ga Ga Ga Ga Ga Ga Ga Ga Ta Ga Ga Ga Ga Ta Ga Ta Ga Ta Ta Ga Ga Ga Ga Ga Ga Ta Ga Ga Ga Ta Ga Ta, Pm, ×1, 21.94, +36.1
Ga Ta Ga Ga Ga Ga Ga Ga Ga Ga Ga Ga Ga Ga Ga Ga Ga Ta Ga Ga Ta Ga Ga Ga Ga Ga Ga Ta Ta Ga Ga Ta Ta Ta, Pm, ×1, 21.69, +17.1
Ga Ta Ga Ga Ga Ga Ga Ga Ga Ga Ga Ga Ga Ga Ga Ta Ga Ta Ga Ta Ta Ga Ga Ga Ga Ga Ga Ga Ga Ga Ga Ta Ta Ta, Pm, ×1, 21.81, +27.6
Ga Ta Ga Ga Ga Ga Ga Ga Ga Ga Ta Ga Ga Ga Ga Ga Ga Ga Ga Ta Ta Ga Ga Ga Ga Ga Ga Ga Ta Ga Ga Ta Ta Ta, Pm, ×1, 21.75, +37.6
Ta Ta Ga Ga Ga Ga Ga Ga Ga Ga Ga Ga Ga Ga Ga Ta Ga Ga Ga Ta Ta Ga Ga Ga Ga Ga Ga Ga Ta Ga Ga Ta Ta Ga, Pm, ×1, 21.65, +29.6
Ga Ta Ga Ga Ga Ga Ga Ga Ga Ga Ga Ta Ga Ga Ga Ta Ga Ga Ga Ta Ta Ga Ga Ga Ga Ga Ga Ga Ga Ga Ga Ta Ta Ta, Pm, ×1, 21.66, +28.4
Ga Ta Ga Ga Ga Ga Ga Ga Ga Ga Ga Ga Ga Ga Ga Ga Ga Ta Ga Ta Ta Ga Ga Ga Ga Ga Ga Ga Ta Ga Ga Ta Ta Ta, Pm, ×1, 21.69, +37.2
Ga Ta Ga Ga Ga Ga Ga Ga Ga Ga Ta Ga Ga Ga Ga Ta Ga Ta Ga Ta Ga Ga Ga Ga Ga Ga Ga Ga Ga Ga Ga Ta Ta Ta, Pm, ×1, 21.86, +29.0, left the framework
Ga Ga Ga Ga Ga Ga Ga Ga Ga Ga Ga Ga Ga Ga Ga Ta Ga Ta Ga Ta Ta Ga Ga Ga Ta Ga Ga Ga Ta Ga Ga Ga Ta Ta, Pm, ×1, 21.74, +26.8
Ta Ga Ga Ga Ga Ga Ga Ga Ga Ga Ta Ta Ga Ga Ga Ta Ga Ta Ga Ta Ta Ga Ga Ga Ga Ga Ga Ga Ga Ga Ga Ga Ga Ta, Pm, ×1, 21.74, +37.1
Ga Ta Ga Ga Ga Ga Ga Ga Ga Ga Ga Ga Ga Ga Ta Ta Ga Ga Ga Ta Ta Ga Ga Ga Ga Ga Ga Ga Ta Ga Ga Ga Ta Ta, Pm, ×1, 21.78, +34.4
Ta Ga Ga Ga Ga Ga Ga Ga Ga Ga Ta Ga Ga Ga Ga Ga Ga Ga Ga Ta Ta Ga Ga Ga Ta Ga Ga Ga Ga Ga Ga Ta Ta Ta, Pm, ×1, 21.74, +33.7
Ga Ta Ga Ga Ga Ga Ga Ga Ga Ga Ga Ta Ga Ga Ga Ta Ga Ta Ga Ga Ta Ga Ga Ga Ga Ga Ga Ga Ga Ga Ga Ta Ta Ta, Pm, ×1, 21.76, +34.7, left the framework
Ta Ta Ga Ga Ga Ga Ga Ga Ga Ga Ta Ga Ga Ga Ga Ga Ga Ta Ga Ga Ta Ga Ga Ga Ta Ga Ga Ga Ga Ga Ga Ga Ta Ta, Pm, ×1, 21.95, +18.8
Ta Ta Ga Ga Ga Ga Ga Ga Ga Ga Ga Ga Ga Ga Ga Ta Ga Ta Ga Ta Ta Ga Ga Ga Ga Ga Ga Ga Ga Ga Ga Ga Ta Ta, Pm, ×1, 21.66, +17.4
Ga Ta Ga Ga Ga Ga Ga Ga Ga Ga Ga Ga Ga Ga Ga Ga Ga Ta Ga Ta Ta Ga Ga Ga Ta Ga Ga Ga Ga Ga Ga Ta Ta Ta, Pm, ×1, 21.84, +35.1
Ta Ta Ga Ga Ga Ga Ga Ga Ga Ga Ga Ta Ga Ga Ga Ta Ga Ga Ga Ta Ta Ga Ga Ga Ga Ga Ga Ga Ga Ga Ga Ga Ta Ta, Pm, ×1, 21.71, +31.0
Ga Ta Ga Ga Ga Ga Ga Ga Ga Ga Ta Ga Ga Ga Ga Ga Ga Ga Ga Ta Ta Ga Ga Ga Ta Ga Ga Ga Ga Ga Ga Ta Ta Ta, Pm, ×1, 21.79, +33.0
Ga Ta Ga Ga Ga Ga Ga Ga Ga Ga Ga Ga Ga Ga Ga Ga Ga Ga Ga Ta Ta Ga Ga Ga Ga Ga Ga Ta Ta Ga Ga Ta Ta Ta, Pm, ×1, 21.73, +29.7, left the framework
Ga Ta Ga Ga Ga Ga Ga Ga Ga Ga Ga Ga Ga Ga Ta Ta Ga Ta Ga Ga Ta Ga Ga Ga Ta Ga Ga Ga Ga Ga Ga Ga Ta Ta, Pm, ×1, 21.77, +18.8, left the framework
Ga Ga Ga Ga Ga Ga Ga Ga Ga Ga Ta Ga Ga Ga Ga Ga Ga Ta Ga Ta Ta Ga Ga Ga Ta Ga Ga Ta Ga Ga Ga Ta Ga Ta, Pm, ×1, 21.67, +29.1
Ta Ga Ga Ga Ga Ga Ga Ga Ga Ga Ta Ga Ga Ga Ga Ga Ga Ta Ga Ga Ta Ga Ga Ga Ga Ga Ga Ga Ta Ga Ga Ta Ta Ta, Pm, ×1, 21.69, +27.7
Ga Ta Ga Ga Ga Ga Ga Ga Ga Ga Ga Ga Ga Ga Ga Ta Ga Ga Ga Ga Ta Ga Ga Ta Ga Ga Ga Ga Ta Ga Ga Ta Ta Ta, Pm, ×1, 21.76, +18.8, left the framework
Ga Ta Ga Ga Ga Ga Ga Ga Ga Ga Ga Ga Ga Ga Ga Ta Ga Ga Ga Ta Ta Ga Ga Ga Ga Ga Ga Ga Ta Ga Ga Ta Ta Ta, Pm, ×1, 21.66, +9.7
Ta Ta Ga Ga Ga Ga Ga Ga Ga Ga Ga Ga Ga Ga Ga Ta Ga Ga Ga Ta Ta Ga Ga Ga Ta Ga Ga Ga Ga Ga Ga Ga Ta Ta, Pm, ×1, 21.67, +20.3
Ta Ga Ga Ga Ga Ga Ga Ga Ga Ga Ta Ga Ga Ga Ga Ta Ga Ga Ga Ta Ga Ga Ga Ga Ga Ga Ga Ga Ta Ga Ga Ta Ta Ta, Pm, ×1, 21.71, +24.7
Ga Ga Ga Ga Ga Ga Ga Ga Ga Ga Ga Ta Ga Ga Ga Ta Ga Ta Ga Ta Ta Ga Ga Ga Ta Ga Ga Ga Ga Ga Ga Ga Ta Ta, Pm, ×1, 21.69, +33.2
Ga Ta Ga Ga Ga Ga Ga Ga Ta Ga Ga Ga Ga Ga Ga Ta Ga Ta Ga Ta Ta Ga Ga Ga Ga Ga Ga Ga Ta Ga Ga Ga Ta Ga, Pm, ×1, 21.58, +26.9, left the framework
Ta Ta Ga Ga Ga Ga Ga Ga Ga Ga Ta Ga Ga Ga Ta Ta Ga Ta Ga Ga Ga Ga Ga Ga Ga Ga Ga Ta Ga Ga Ga Ga Ga Ta, Pm, ×1, 21.72, +28.4, left the framework
Ta Ga Ga Ga Ga Ga Ga Ga Ga Ga Ga Ga Ga Ga Ga Ta Ga Ga Ga Ta Ta Ga Ga Ga Ga Ga Ga Ga Ta Ga Ga Ta Ta Ta, Pm, ×1, 21.73, +21.9
Ga Ta Ga Ga Ga Ga Ga Ga Ga Ga Ta Ga Ga Ga Ga Ta Ga Ta Ga Ta Ta Ga Ga Ga Ga Ga Ga Ga Ta Ga Ga Ga Ga Ta, Pm, ×1, 21.70, +36.7
Ga Ta Ga Ga Ga Ga Ga Ga Ga Ga Ga Ga Ga Ga Ga Ta Ga Ta Ga Ta Ga Ga Ga Ga Ga Ga Ga Ga Ta Ga Ga Ta Ta Ta, Pm, ×1, 21.84, +35.1
Ga Ta Ga Ga Ga Ga Ga Ga Ga Ga Ga Ga Ga Ga Ga Ta Ga Ta Ga Ga Ta Ga Ga Ga Ta Ga Ga Ga Ga Ga Ga Ta Ta Ta, Pm, ×1, 21.63, +21.5, left the framework
Ta Ta Ga Ga Ga Ga Ga Ga Ga Ga Ga Ga Ga Ga Ga Ta Ga Ta Ga Ga Ta Ga Ga Ga Ga Ga Ga Ga Ta Ga Ga Ga Ta Ta, Pm, ×1, 21.77, +18.8
Ta Ga Ga Ga Ga Ga Ga Ga Ga Ga Ga Ga Ga Ga Ga Ta Ga Ga Ga Ta Ta Ga Ga Ta Ga Ga Ga Ga Ga Ga Ga Ta Ta Ta, Pm, ×1, 21.87, +38.3, left the framework
Ta Ta Ga Ga Ga Ga Ga Ga Ga Ga Ta Ga Ga Ga Ga Ta Ga Ta Ga Ga Ta Ga Ga Ga Ga Ga Ga Ga Ga Ga Ga Ta Ta Ga, Pm, ×1, 21.77, +36.7, left the framework
Ta Ta Ga Ga Ga Ga Ga Ga Ga Ga Ga Ga Ga Ga Ga Ta Ga Ga Ga Ta Ta Ga Ga Ga Ga Ga Ga Ga Ta Ga Ga Ga Ta Ta, Pm, ×1, 21.66, +20.3
Ga Ta Ga Ga Ga Ga Ga Ga Ga Ga Ta Ga Ga Ga Ga Ta Ga Ta Ga Ga Ga Ga Ga Ga Ga Ga Ga Ga Ta Ga Ga Ta Ta Ta, Pm, ×1, 21.84, +31.0
Ga Ga Ga Ga Ga Ga Ga Ga Ga Ga Ta Ga Ga Ga Ga Ta Ga Ta Ga Ga Ta Ga Ga Ga Ga Ga Ga Ta Ta Ga Ga Ga Ta Ta, Pm, ×1, 22.21, +37.3, left the framework
Ta Ta Ga Ga Ga Ga Ga Ga Ga Ga Ga Ga Ga Ga Ga Ta Ga Ga Ga Ta Ta Ga Ga Ta Ga Ga Ga Ga Ga Ga Ga Ga Ta Ta, Pm, ×1, 21.68, +34.7
Ta Ga Ga Ga Ga Ga Ga Ga Ga Ga Ga Ga Ga Ga Ga Ta Ga Ta Ga Ga Ta Ga Ga Ga Ga Ga Ga Ga Ta Ga Ga Ta Ta Ta, Pm, ×1, 21.70, +28.0
Ga Ta Ga Ga Ga Ga Ga Ga Ga Ga Ga Ga Ga Ga Ga Ta Ga Ta Ga Ga Ta Ga Ga Ta Ga Ga Ga Ga Ga Ga Ga Ta Ta Ta, Pm, ×1, 21.57, +38.1, left the framework
Ga Ta Ga Ga Ga Ga Ga Ga Ga Ga Ta Ga Ga Ga Ga Ga Ga Ta Ga Ga Ta Ga Ga Ta Ta Ga Ga Ta Ga Ga Ga Ga Ga Ta, Pm, ×1, 21.79, +32.8
Ga Ta Ga Ga Ga Ga Ga Ga Ta Ga Ga Ga Ga Ga Ga Ga Ga Ga Ga Ta Ta Ga Ga Ga Ga Ga Ga Ga Ta Ga Ga Ta Ta Ta, Pm, ×1, 21.51, +21.8, left the framework
Ga Ta Ga Ga Ga Ga Ga Ga Ga Ga Ga Ga Ga Ga Ga Ta Ga Ta Ga Ga Ta Ga Ga Ga Ga Ga Ga Ga Ta Ga Ga Ta Ta Ta, Pm, ×1, 21.57, +14.0
Ta Ta Ga Ga Ga Ga Ga Ga Ga Ga Ga Ga Ga Ga Ga Ta Ga Ta Ga Ta Ga Ga Ga Ga Ga Ga Ga Ga Ta Ga Ga Ga Ta Ta, Pm, ×1, 21.51, +34.4
Ta Ta Ga Ga Ga Ga Ga Ga Ga Ga Ga Ga Ga Ga Ga Ta Ga Ga Ga Ta Ta Ga Ga Ga Ga Ga Ga Ga Ta Ga Ga Ta Ga Ta, Pm, ×1, 21.68, +35.0, left the framework
Ta Ta Ga Ga Ga Ga Ga Ga Ga Ga Ta Ga Ga Ga Ga Ga Ga Ta Ga Ga Ta Ga Ga Ga Ga Ga Ga Ta Ga Ga Ga Ta Ga Ta, Pm, ×1, 21.78, +28.8, left the framework
Ta Ga Ga Ga Ga Ga Ga Ga Ga Ga Ta Ta Ga Ga Ga Ta Ga Ga Ga Ta Ta Ga Ga Ga Ga Ga Ga Ga Ga Ga Ga Ga Ta Ta, Pm, ×1, 21.96, +21.0
Ga Ta Ga Ga Ga Ga Ga Ga Ga Ga Ga Ga Ga Ga Ga Ta Ga Ga Ga Ta Ta Ga Ga Ta Ga Ga Ga Ga Ta Ga Ga Ga Ta Ta, Pm, ×1, 21.77, +33.7
Ga Ga Ga Ga Ga Ga Ga Ga Ga Ga Ga Ga Ga Ga Ga Ta Ga Ta Ga Ga Ta Ga Ga Ta Ga Ga Ga Ga Ta Ga Ga Ta Ta Ta, Pm, ×1, 21.62, +35.8, left the framework
Ta Ta Ga Ga Ga Ga Ga Ga Ga Ga Ta Ga Ga Ga Ga Ga Ga Ta Ga Ta Ta Ga Ga Ga Ta Ga Ga Ga Ga Ga Ga Ga Ga Ta, Pm, ×1, 21.68, +25.8
Ta Ta Ga Ga Ga Ga Ga Ga Ga Ga Ta Ga Ga Ga Ga Ga Ga Ta Ga Ga Ta Ga Ga Ga Ta Ga Ga Ta Ga Ga Ga Ga Ga Ta, Pm, ×1, 21.75, +16.4
Ga Ta Ga Ga Ga Ga Ga Ga Ga Ga Ga Ta Ga Ga Ga Ta Ga Ta Ga Ta Ta Ga Ga Ga Ga Ga Ga Ga Ga Ga Ga Ga Ta Ta, Pm, ×1, 21.71, +29.7
Ta Ta Ga Ga Ga Ga Ga Ga Ga Ga Ta Ta Ga Ga Ga Ga Ga Ta Ga Ga Ta Ga Ga Ga Ga Ga Ga Ta Ga Ga Ga Ta Ga Ga, Pm, ×1, 21.66, +27.7, left the framework
Ga Ta Ga Ga Ga Ga Ga Ga Ga Ga Ta Ga Ga Ga Ga Ta Ga Ta Ga Ta Ta Ga Ga Ga Ga Ga Ga Ga Ga Ga Ga Ta Ga Ta, Pm, ×1, 21.78, +32.0
Ga Ta Ga Ga Ga Ga Ga Ga Ga Ga Ga Ta Ga Ga Ga Ta Ga Ta Ga Ga Ta Ga Ga Ga Ga Ga Ga Ga Ta Ga Ga Ta Ta Ga, Pm, ×1, 21.56, +39.0, left the framework
Ta Ta Ga Ga Ga Ga Ga Ga Ga Ga Ga Ga Ga Ga Ga Ga Ga Ta Ga Ga Ga Ga Ga Ga Ta Ga Ga Ta Ga Ga Ga Ta Ta Ta, Pm, ×1, 21.72, +28.0, left the framework
Ga Ta Ga Ga Ga Ga Ga Ga Ga Ga Ta Ga Ga Ga Ga Ga Ga Ta Ga Ta Ta Ga Ga Ga Ga Ga Ga Ga Ta Ga Ga Ga Ta Ta, Pm, ×1, 21.77, +33.5
Ta Ta Ga Ga Ga Ga Ga Ga Ga Ga Ga Ga Ga Ga Ga Ta Ga Ta Ga Ga Ta Ga Ga Ga Ga Ga Ga Ga Ga Ga Ga Ta Ta Ta, Pm, ×1, 21.67, +35.6
Ga Ga Ga Ga Ga Ga Ga Ga Ta Ga Ga Ga Ga Ga Ga Ta Ga Ga Ga Ta Ta Ga Ga Ga Ga Ga Ga Ga Ta Ga Ga Ta Ta Ta, Pm, ×1, 21.60, +37.0, left the framework
Ta Ga Ga Ga Ga Ga Ga Ga Ga Ga Ta Ga Ga Ga Ga Ta Ga Ta Ga Ta Ta Ga Ga Ga Ga Ga Ga Ga Ga Ga Ga Ga Ta Ta, Pm, ×1, 21.84, +25.4, left the framework
Ga Ta Ga Ga Ga Ga Ga Ga Ga Ga Ta Ga Ga Ga Ga Ga Ga Ta Ga Ga Ta Ga Ga Ta Ga Ga Ga Ta Ga Ga Ga Ta Ga Ta, Pm, ×1, 21.77, +25.2, left the framework
Ta Ga Ga Ga Ga Ga Ga Ga Ga Ga Ta Ga Ga Ga Ga Ga Ga Ta Ga Ta Ta Ga Ga Ga Ta Ga Ga Ga Ga Ga Ga Ga Ta Ta, Pm, ×1, 21.71, +24.7
Ga Ga Ga Ga Ga Ga Ga Ga Ga Ga Ta Ga Ga Ga Ga Ga Ga Ta Ga Ta Ta Ga Ga Ga Ga Ga Ga Ga Ta Ga Ga Ta Ta Ta, Pm, ×1, 21.70, +31.1
Ta Ga Ga Ga Ga Ga Ga Ga Ga Ga Ta Ga Ga Ga Ga Ga Ga Ta Ga Ga Ta Ga Ga Ga Ta Ga Ga Ta Ga Ga Ga Ta Ga Ta, Pm, ×1, 21.84, +31.2
Ga Ga Ga Ga Ga Ga Ga Ga Ga Ga Ga Ta Ga Ga Ga Ta Ga Ta Ga Ta Ta Ga Ga Ga Ga Ga Ga Ga Ga Ga Ga Ta Ta Ta, Pm, ×1, 21.73, +33.1
Ta Ta Ga Ga Ga Ga Ga Ga Ga Ga Ta Ga Ga Ga Ga Ta Ga Ta Ga Ga Ta Ga Ga Ga Ga Ga Ga Ta Ga Ga Ga Ga Ga Ta, Pm, ×1, 21.79, +34.6
Ta Ta Ga Ga Ga Ga Ga Ga Ga Ga Ga Ga Ga Ga Ga Ta Ga Ga Ga Ta Ta Ga Ga Ga Ga Ga Ga Ga Ga Ga Ga Ta Ta Ta, Pm, ×1, 21.72, +14.2
Ga Ta Ga Ga Ga Ga Ga Ga Ga Ga Ta Ta Ga Ga Ga Ta Ga Ta Ga Ga Ta Ga Ga Ga Ga Ga Ga Ga Ga Ga Ga Ta Ga Ta, Pm, ×1, 21.87, +36.8, left the framework
Ga Ga Ga Ga Ga Ga Ga Ga Ga Ga Ga Ta Ga Ga Ga Ga Ga Ta Ga Ta Ta Ga Ga Ta Ga Ga Ga Ga Ga Ga Ga Ta Ta Ta, Pm, ×1, 21.59, +34.1, left the framework
Ga Ga Ga Ga Ga Ga Ga Ga Ga Ga Ga Ga Ga Ga Ga Ta Ga Ga Ga Ta Ta Ga Ga Ta Ga Ga Ga Ga Ta Ga Ga Ta Ta Ta, Pm, ×1, 21.70, +28.0, left the framework
Ga Ta Ga Ga Ga Ga Ga Ga Ga Ga Ta Ga Ga Ga Ga Ga Ga Ta Ga Ta Ta Ga Ga Ga Ta Ga Ga Ga Ga Ga Ga Ga Ta Ta, Pm, ×1, 21.81, +21.0
Ga Ta Ga Ga Ga Ga Ga Ga Ga Ga Ga Ga Ga Ga Ga Ta Ga Ta Ga Ta Ta Ga Ga Ga Ga Ga Ga Ga Ta Ga Ga Ta Ta Ga, Pm, ×1, 21.63, +21.2
Ta Ta Ga Ga Ga Ga Ga Ga Ga Ga Ta Ga Ga Ga Ga Ta Ga Ta Ga Ta Ta Ga Ga Ga Ga Ga Ga Ga Ga Ga Ga Ga Ga Ta, Pm, ×1, 21.84, +35.6
Ga Ga Ga Ga Ga Ga Ga Ga Ga Ga Ta Ga Ga Ga Ga Ta Ga Ta Ga Ta Ta Ga Ga Ga Ga Ga Ga Ga Ga Ga Ga Ta Ta Ta, Pm, ×1, 21.83, +38.8
Ga Ta Ga Ga Ga Ga Ga Ga Ga Ga Ga Ga Ga Ga Ga Ta Ga Ta Ga Ta Ta Ga Ga Ga Ga Ga Ga Ga Ta Ga Ga Ga Ta Ta, Pm, ×1, 21.60, +13.4
Ta Ta Ga Ga Ga Ga Ga Ga Ga Ga Ta Ga Ga Ga Ga Ta Ga Ta Ga Ga Ta Ga Ga Ga Ga Ga Ga Ga Ta Ga Ga Ga Ga Ta, Pm, ×1, 21.85, +37.8
Ga Ga Ga Ga Ga Ga Ga Ga Ga Ga Ga Ta Ga Ga Ga Ta Ga Ga Ga Ta Ta Ga Ga Ga Ta Ga Ga Ga Ga Ga Ga Ta Ta Ta, Pm, ×1, 21.84, +34.1, left the framework
Ga Ga Ga Ga Ga Ga Ga Ga Ga Ga Ta Ga Ga Ga Ga Ta Ga Ta Ga Ga Ta Ga Ga Ga Ga Ga Ga Ga Ta Ga Ga Ta Ta Ta, Pm, ×1, 21.75, +33.0
Ga Ta Ga Ga Ga Ga Ga Ga Ga Ga Ta Ga Ga Ga Ta Ga Ga Ta Ga Ga Ta Ga Ga Ga Ta Ga Ga Ta Ga Ga Ga Ga Ga Ta, Pm, ×1, 21.81, +13.4
Ta Ga Ga Ga Ga Ga Ga Ga Ga Ga Ga Ga Ga Ga Ga Ta Ga Ta Ga Ta Ta Ga Ga Ga Ga Ga Ga Ga Ta Ga Ga Ga Ta Ta, Pm, ×1, 21.79, +30.9
Ga Ta Ga Ga Ga Ga Ga Ga Ta Ga Ga Ga Ga Ga Ga Ga Ga Ta Ga Ga Ta Ga Ga Ga Ta Ga Ga Ta Ga Ga Ga Ta Ga Ta, Pm, ×1, 21.55, +38.8
Ga Ga Ga Ga Ga Ga Ga Ga Ga Ga Ga Ga Ga Ga Ga Ta Ga Ta Ga Ta Ta Ga Ga Ga Ta Ga Ga Ga Ga Ga Ga Ta Ta Ta, Pm, ×1, 21.77, +32.2
Ga Ta Ga Ga Ga Ga Ga Ga Ga Ga Ga Ga Ga Ga Ga Ta Ga Ta Ga Ta Ta Ga Ga Ga Ga Ga Ga Ga Ta Ga Ga Ta Ga Ta, Pm, ×1, 21.76, +31.0
Ta Ta Ga Ga Ga Ga Ga Ga Ga Ga Ga Ga Ga Ga Ga Ta Ga Ga Ga Ga Ta Ga Ga Ga Ga Ga Ga Ga Ta Ga Ga Ta Ta Ta, Pm, ×1, 21.75, +21.0
Ga Ta Ga Ga Ga Ga Ga Ga Ga Ga Ta Ga Ga Ga Ga Ta Ga Ga Ga Ta Ta Ga Ga Ga Ga Ga Ga Ga Ta Ga Ga Ta Ga Ta, Pm, ×1, 21.69, +27.1, left the framework
Ta Ta Ga Ga Ga Ga Ga Ga Ga Ga Ta Ga Ga Ga Ga Ta Ga Ta Ga Ga Ta Ga Ga Ga Ta Ga Ga Ga Ga Ga Ga Ga Ga Ta, Pm, ×1, 21.98, +34.7
Ga Ta Ga Ga Ga Ga Ga Ga Ga Ga Ga Ga Ga Ga Ga Ta Ga Ta Ga Ta Ta Ga Ga Ga Ta Ga Ga Ga Ga Ga Ga Ga Ta Ta, Pm, ×1, 21.66, +9.7
Ta Ta Ga Ga Ga Ga Ga Ga Ga Ga Ta Ga Ga Ga Ga Ga Ga Ta Ga Ga Ta Ga Ga Ga Ta Ga Ga Ta Ga Ga Ga Ta Ga Ga, Pm, ×1, 21.85, +37.4
Ga Ga Ga Ga Ga Ga Ga Ga Ga Ga Ga Ga Ga Ga Ga Ta Ga Ta Ga Ga Ta Ga Ga Ga Ga Ga Ga Ta Ta Ga Ga Ta Ta Ta, Pm, ×1, 21.75, +32.0, left the framework
Ta Ga Ga Ga Ga Ga Ga Ga Ga Ga Ta Ga Ga Ga Ga Ta Ga Ta Ga Ta Ta Ga Ga Ga Ga Ga Ga Ga Ga Ga Ga Ta Ta Ga, Pm, ×1, 21.87, +29.7, left the framework
Ga Ta Ga Ga Ga Ga Ga Ga Ga Ga Ta Ga Ga Ga Ta Ga Ga Ta Ga Ga Ta Ga Ga Ga Ga Ga Ga Ta Ta Ga Ga Ga Ga Ta, Pm, ×1, 21.81, +14.2, left the framework
Ga Ta Ga Ga Ga Ga Ga Ga Ga Ga Ta Ga Ga Ga Ta Ta Ga Ta Ga Ta Ta Ga Ga Ga Ga Ga Ga Ga Ga Ga Ga Ga Ga Ta, Pm, ×1, 21.78, +36.7, left the framework
Ga Ga Ga Ga Ga Ga Ga Ga Ga Ga Ta Ta Ga Ga Ga Ta Ga Ta Ga Ta Ta Ga Ga Ga Ga Ga Ga Ta Ga Ga Ga Ga Ta Ga, Pm, ×1, 21.66, +37.5, left the framework
Ga Ga Ga Ga Ga Ga Ga Ga Ga Ga Ga Ga Ga Ga Ga Ta Ga Ta Ga Ta Ta Ga Ga Ga Ga Ga Ga Ga Ta Ga Ga Ta Ta Ta, Pm, ×1, 21.76, +32.2
Ga Ga Ga Ga Ga Ga Ga Ga Ga Ga Ta Ga Ga Ga Ga Ga Ga Ta Ga Ga Ta Ga Ga Ga Ta Ga Ga Ga Ta Ga Ga Ta Ta Ta, Pm, ×1, 21.66, +35.1
Ta Ga Ga Ga Ga Ta Ga Ga Ga Ga Ga Ga Ga Ga Ga Ta Ga Ga Ga Ta Ta Ga Ga Ga Ga Ga Ga Ga Ga Ga Ga Ta Ta Ta, Pm, ×1, 21.77, +31.0
Ta Ta Ga Ga Ga Ga Ga Ga Ga Ga Ga Ga Ga Ga Ga Ta Ga Ta Ga Ta Ta Ga Ga Ga Ga Ga Ga Ga Ta Ga Ga Ga Ga Ta, Pm, ×1, 21.63, +33.9
Ta Ta Ga Ga Ga Ga Ga Ga Ga Ga Ga Ga Ga Ga Ga Ta Ga Ga Ga Ta Ga Ga Ga Ga Ga Ga Ga Ga Ta Ga Ga Ta Ta Ta, Pm, ×1, 21.60, +28.6

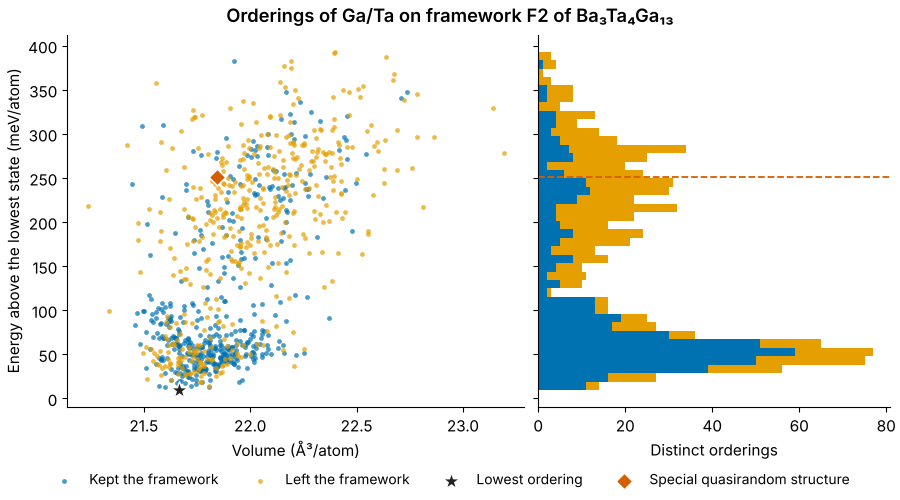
A sample of 884 orderings of Ga/Ta in the 40-atom cell of framework F2, weighted towards low energies, lies from +9.7 to +393.4 meV/atom once relaxed. The special quasirandom structure lies at +251.4. In 440 the atoms left the framework.
